# The electronic properties of each polymorph of Ca2Sn5I2O6

The nominal charges in Ca2Sn5I2O6 are Ca +2, Sn +2, I -1 and O -2. A search with a learned interatomic potential found its low states, of which a few were chosen to stand for the rest. The states were relaxed in DFT (VASP 6.6.1, r²SCAN+rVV10, PAW, a cutoff of 600 eV, no spin-orbit coupling and no U), keeping their symmetry. They were picked by the potential's energies, as the lowest states of the close polymorphs and of some unlike ones, with samples of the orderings, so some low states are left out. The relaxations used a coarser k-mesh than the final energies and bands. A structure is given by its space group, its conventional cell in Å and degrees, and one atom of each site, with its Wyckoff position and fractional coordinates. Wave vectors and meshes refer to the primitive cell that was calculated, which isn't always the one printed. An atom's neighbours are those within 1.2 times the distance of its nearest, with each distance scaled by the two atoms' covalent radii, and any within the sum of those radii.

The states, with their space group (at a looser tolerance than in the listed structures), their energy in meV per atom above the lowest in DFT and in the learned potential, their volume in Å³/atom, and their r²SCAN+rVV10 gap in eV:
S1 (an ordered state), P-1: 0.0, 0.0, 23.56, 1.96 (2.93 in the hybrid)
S2 (an ordered state), P-1: +3.2, +2.8, 24.12, 1.99 (2.95 in the hybrid)
S36 (an ordered state), P21/m: +4.3, +16.5, 19.97, 0.73 (1.46 in the hybrid)
S3 (an ordered state), P-1: +4.5, +5.4, 23.63, 1.75 (2.70 in the hybrid)
S5 (an ordered state), P1: +5.8, +7.9, 21.44, 1.54 (2.46 in the hybrid)
S7 (an ordered state), P1: +6.8, +8.8, 21.49, 1.61 (2.54 in the hybrid)
S10 (an ordered state), P1: +9.1, +10.2, 21.52, 1.61 (2.55 in the hybrid)
F1-1 (one ordering of polymorph F1), P212121: +9.2, +6.8, 21.20, 2.01 (3.03 in the hybrid)
S6 (an ordered state of polymorph F2), P-1: +10.0, +8.4, 22.72, 1.85 (2.80 in the hybrid)
F2-1 (one ordering of polymorph F2), P-1: +11.0, +10.4, 22.39, 1.59 (2.53 in the hybrid)
S25 (an ordered state), P-1: +17.0, +15.1, 22.82, 1.97 (2.94 in the hybrid)
S173 (an ordered state), P21: +30.7, +27.1, 25.15, 2.21 (3.28 in the hybrid)
S233 (an ordered state), P-1: +33.0, +29.4, 21.25, 1.55 (2.44 in the hybrid)
F1-SQS (a special quasirandom structure of polymorph F1), P1: +97.5, +98.3, 22.77, 2.11 (3.10 in the hybrid)
The hybrid's share of exact exchange is 1/ε∞. For S36, S173, S233, F1-SQS, S2, S3, S6, F2-1, S10, F1-1, S25, S5 and S7 it was taken from another low structure's ε∞. Any other ordering takes its framework's.

The polymorphs in DFT, with the static energy of the lowest state calculated for each, in meV per atom above the lowest of all and then against the competing mixture:
S1: 0.0, +65.4
S2: +3.2, +68.6
S36: +4.3, +69.7
S3: +4.5, +69.9
S5: +5.8, +71.2
S7: +6.8, +72.2
S10: +9.1, +74.5
F1: +9.2, +74.5
F2: +10.0, +75.4
S25: +17.0, +82.3
S173: +30.7, +96.0
S233: +33.0, +98.3
In static DFT Ca2Sn5I2O6 lies 65.4 meV/atom above CaSnO3, SnI2 and Sn, which are DFT's lowest mixture of the solids that the potential put in a mixture at any temperature. With the potential's free energies shifted by DFT, the lowest polymorph with DFT and its free energy above the products in meV per atom are S1 at +59.4 at 100 K, S1 at +54.4 at 300 K, S1 at +50.0 at 450 K, S1 at +45.4 at 600 K and S1 at +44.3 at 900 K. On that basis, at 100, 300, 450 and 600 K Ca2Sn5I2O6 is unstable, and would split into CaSnO3, Sn and SnI2; at 900 K it is unstable, and would split into CaSnO3, Sn and SnI2 gas.

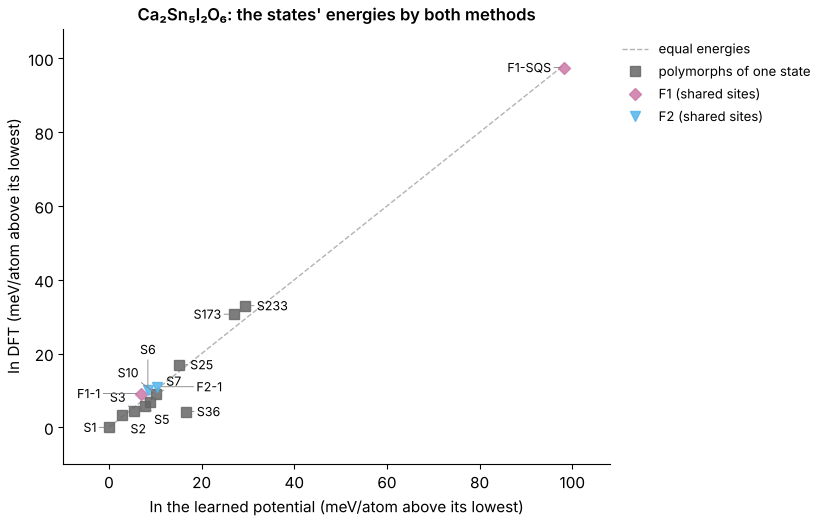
The static energies of the 14 states relaxed in r²SCAN+rVV10 against the learned potential's, by polymorph. Both put S1 lowest. After a common shift the two differ by 3.7 meV/atom, as a root mean square.

## Each polymorph's properties

The polymorphs' properties are for static structures, with no thermal expansion and no shift of the gap by vibrations.

Polymorph S1, which is taken as one ordered structure:
volume: 23.56 Å³/atom
r²SCAN+rVV10 gap: 1.959 eV
r²SCAN+rVV10 direct gap: 1.982 eV
gap in the hybrid: 2.929 eV
mean inverse hole mass: 0.59 per electron mass
mean inverse electron mass: 0.75 per electron mass
framework's ε∞: 5.16

Polymorph S2, which is taken as one ordered structure:
volume: 24.12 Å³/atom
r²SCAN+rVV10 gap: 1.990 eV
r²SCAN+rVV10 direct gap: 2.051 eV
gap in the hybrid: 2.955 eV
mean inverse hole mass: 0.52 per electron mass
mean inverse electron mass: 0.58 per electron mass

Polymorph S36, which is taken as one ordered structure:
volume: 19.97 Å³/atom
r²SCAN+rVV10 gap: 0.728 eV
r²SCAN+rVV10 direct gap: 1.497 eV
gap in the hybrid: 1.458 eV
mean inverse hole mass: 0.72 per electron mass
mean inverse electron mass: 1.95 per electron mass

Polymorph S3, which is taken as one ordered structure:
volume: 23.63 Å³/atom
r²SCAN+rVV10 gap: 1.748 eV
r²SCAN+rVV10 direct gap: 1.781 eV
gap in the hybrid: 2.702 eV
mean inverse hole mass: 0.71 per electron mass
mean inverse electron mass: 1.08 per electron mass

Polymorph S5, which is taken as one ordered structure:
volume: 21.44 Å³/atom
r²SCAN+rVV10 gap: 1.537 eV
r²SCAN+rVV10 direct gap: 1.537 eV
gap in the hybrid: 2.458 eV
mean inverse hole mass: 1.32 per electron mass
mean inverse electron mass: 1.54 per electron mass

Polymorph S7, which is taken as one ordered structure:
volume: 21.49 Å³/atom
r²SCAN+rVV10 gap: 1.615 eV
r²SCAN+rVV10 direct gap: 1.615 eV
gap in the hybrid: 2.539 eV
mean inverse hole mass: 1.05 per electron mass
mean inverse electron mass: 0.72 per electron mass

Polymorph S10, which is taken as one ordered structure:
volume: 21.52 Å³/atom
r²SCAN+rVV10 gap: 1.610 eV
r²SCAN+rVV10 direct gap: 1.616 eV
gap in the hybrid: 2.549 eV
mean inverse hole mass: 1.01 per electron mass
mean inverse electron mass: 0.67 per electron mass

Polymorph F1, from its one ordering with a weight in DFT, F1-1:
volume: 21.20 Å³/atom
r²SCAN+rVV10 gap: 2.008 eV
r²SCAN+rVV10 direct gap: 2.092 eV
gap in the hybrid: 3.030 eV
mean inverse hole mass: 0.83 per electron mass
mean inverse electron mass: 1.20 per electron mass

Polymorph F2 at 100 K, from its state S6 alone, its lowest in free energy:
volume: 22.72 Å³/atom
r²SCAN+rVV10 gap: 1.849 eV
r²SCAN+rVV10 direct gap: 2.011 eV
gap in the hybrid: 2.801 eV
mean inverse hole mass: 0.80 per electron mass
mean inverse electron mass: 1.00 per electron mass

Polymorph F2 at 200 K, from its state F2-1 alone, its lowest in free energy:
volume: 22.39 Å³/atom
r²SCAN+rVV10 gap: 1.591 eV
r²SCAN+rVV10 direct gap: 1.929 eV
gap in the hybrid: 2.528 eV
mean inverse hole mass: 1.16 per electron mass
mean inverse electron mass: 1.56 per electron mass

Polymorph F2 at 300 K, from its state F2-1 alone, its lowest in free energy:
volume: 22.39 Å³/atom
r²SCAN+rVV10 gap: 1.591 eV
r²SCAN+rVV10 direct gap: 1.929 eV
gap in the hybrid: 2.528 eV
mean inverse hole mass: 1.16 per electron mass
mean inverse electron mass: 1.56 per electron mass

Polymorph F2 at 450 K, from its state F2-1 alone, its lowest in free energy:
volume: 22.39 Å³/atom
r²SCAN+rVV10 gap: 1.591 eV
r²SCAN+rVV10 direct gap: 1.929 eV
gap in the hybrid: 2.528 eV
mean inverse hole mass: 1.16 per electron mass
mean inverse electron mass: 1.56 per electron mass

Polymorph F2 at 600 K, from its state F2-1 alone, its lowest in free energy:
volume: 22.39 Å³/atom
r²SCAN+rVV10 gap: 1.591 eV
r²SCAN+rVV10 direct gap: 1.929 eV
gap in the hybrid: 2.528 eV
mean inverse hole mass: 1.16 per electron mass
mean inverse electron mass: 1.56 per electron mass

Polymorph F2 at 750 K, from its state F2-1 alone, its lowest in free energy:
volume: 22.39 Å³/atom
r²SCAN+rVV10 gap: 1.591 eV
r²SCAN+rVV10 direct gap: 1.929 eV
gap in the hybrid: 2.528 eV
mean inverse hole mass: 1.16 per electron mass
mean inverse electron mass: 1.56 per electron mass

Polymorph F2 at 900 K, from its state F2-1 alone, its lowest in free energy:
volume: 22.39 Å³/atom
r²SCAN+rVV10 gap: 1.591 eV
r²SCAN+rVV10 direct gap: 1.929 eV
gap in the hybrid: 2.528 eV
mean inverse hole mass: 1.16 per electron mass
mean inverse electron mass: 1.56 per electron mass

Polymorph F2 at 1050 K, from its state F2-1 alone, its lowest in free energy:
volume: 22.39 Å³/atom
r²SCAN+rVV10 gap: 1.591 eV
r²SCAN+rVV10 direct gap: 1.929 eV
gap in the hybrid: 2.528 eV
mean inverse hole mass: 1.16 per electron mass
mean inverse electron mass: 1.56 per electron mass

Polymorph F2 at 1200 K, from its state F2-1 alone, its lowest in free energy:
volume: 22.39 Å³/atom
r²SCAN+rVV10 gap: 1.591 eV
r²SCAN+rVV10 direct gap: 1.929 eV
gap in the hybrid: 2.528 eV
mean inverse hole mass: 1.16 per electron mass
mean inverse electron mass: 1.56 per electron mass

Polymorph F2 at 1500 K, from its state F2-1 alone, its lowest in free energy:
volume: 22.39 Å³/atom
r²SCAN+rVV10 gap: 1.591 eV
r²SCAN+rVV10 direct gap: 1.929 eV
gap in the hybrid: 2.528 eV
mean inverse hole mass: 1.16 per electron mass
mean inverse electron mass: 1.56 per electron mass

Polymorph F2 at 1800 K, from its state F2-1 alone, its lowest in free energy:
volume: 22.39 Å³/atom
r²SCAN+rVV10 gap: 1.591 eV
r²SCAN+rVV10 direct gap: 1.929 eV
gap in the hybrid: 2.528 eV
mean inverse hole mass: 1.16 per electron mass
mean inverse electron mass: 1.56 per electron mass

Polymorph S25, which is taken as one ordered structure:
volume: 22.82 Å³/atom
r²SCAN+rVV10 gap: 1.968 eV
r²SCAN+rVV10 direct gap: 2.139 eV
gap in the hybrid: 2.943 eV
mean inverse hole mass: 0.69 per electron mass
mean inverse electron mass: 1.51 per electron mass

Polymorph S173, which is taken as one ordered structure:
volume: 25.15 Å³/atom
r²SCAN+rVV10 gap: 2.214 eV
r²SCAN+rVV10 direct gap: 2.349 eV
gap in the hybrid: 3.278 eV
mean inverse hole mass: 0.71 per electron mass
mean inverse electron mass: 0.92 per electron mass

Polymorph S233, which is taken as one ordered structure:
volume: 21.25 Å³/atom
r²SCAN+rVV10 gap: 1.548 eV
r²SCAN+rVV10 direct gap: 1.576 eV
gap in the hybrid: 2.444 eV
mean inverse hole mass: 0.82 per electron mass
mean inverse electron mass: 0.90 per electron mass

The mean density of states of polymorph F1 at 300 K, per eV and atom, every 0.2 eV from -8 eV, with each ordering's valence top or Fermi level at 0:
0.41 0.30 0.41 0.40 0.44 0.39 0.28 0.04 0.30 0.31 0.03 0.00 0.12 0.62 0.54 0.24 0.45 0.46 0.81 0.83 0.75 0.72 0.70 0.86 0.82 0.98 1.02 0.91 0.75 0.58 0.56 0.54 0.21 0.39 0.44 0.50 0.43 0.22 0.19 0.26 0.12 0.00 0.00 0.00 0.00 0.00 0.00 0.00 0.00 0.00 0.03 0.19 0.36 0.39 0.38 0.38 0.39 0.42 0.53 0.48 0.48 0.56 0.46 0.65 0.69 0.83 0.82 0.88 0.81 0.71

The mean density of states of polymorph F1 at 900 K, per eV and atom, every 0.2 eV from -8 eV, with each ordering's valence top or Fermi level at 0:
0.41 0.30 0.41 0.40 0.44 0.39 0.28 0.04 0.30 0.31 0.03 0.00 0.12 0.62 0.54 0.24 0.45 0.46 0.81 0.83 0.75 0.72 0.70 0.86 0.82 0.98 1.02 0.91 0.75 0.58 0.56 0.54 0.21 0.39 0.44 0.50 0.43 0.22 0.19 0.26 0.12 0.00 0.00 0.00 0.00 0.00 0.00 0.00 0.00 0.00 0.03 0.19 0.36 0.39 0.38 0.38 0.39 0.42 0.53 0.48 0.48 0.56 0.46 0.65 0.69 0.83 0.82 0.88 0.81 0.71

The mean density of states of polymorph F2 at 300 K, per eV and atom, every 0.2 eV from -8 eV, with each ordering's valence top or Fermi level at 0:
0.22 0.20 0.40 0.35 0.30 0.30 0.20 0.26 0.34 0.21 0.22 0.18 0.08 0.01 0.03 0.33 0.68 0.71 0.56 0.58 0.60 0.70 0.77 0.76 0.61 0.87 1.21 1.23 1.01 0.83 0.77 0.51 0.60 0.60 0.41 0.35 0.36 0.33 0.29 0.23 0.06 0.00 0.00 0.00 0.00 0.00 0.00 0.00 0.02 0.09 0.22 0.25 0.37 0.34 0.31 0.32 0.33 0.28 0.43 0.41 0.39 0.37 0.41 0.47 0.53 0.63 0.68 0.73 0.67 0.64 0.69 0.76 0.62

The mean density of states of polymorph F2 at 900 K, per eV and atom, every 0.2 eV from -8 eV, with each ordering's valence top or Fermi level at 0:
0.22 0.20 0.40 0.35 0.30 0.30 0.20 0.26 0.34 0.21 0.22 0.18 0.08 0.01 0.03 0.33 0.68 0.71 0.56 0.58 0.60 0.70 0.77 0.76 0.61 0.87 1.21 1.23 1.01 0.83 0.77 0.51 0.60 0.60 0.41 0.35 0.36 0.33 0.29 0.23 0.06 0.00 0.00 0.00 0.00 0.00 0.00 0.00 0.02 0.09 0.22 0.25 0.37 0.34 0.31 0.32 0.33 0.28 0.43 0.41 0.39 0.37 0.41 0.47 0.53 0.63 0.68 0.73 0.67 0.64 0.69 0.76 0.62

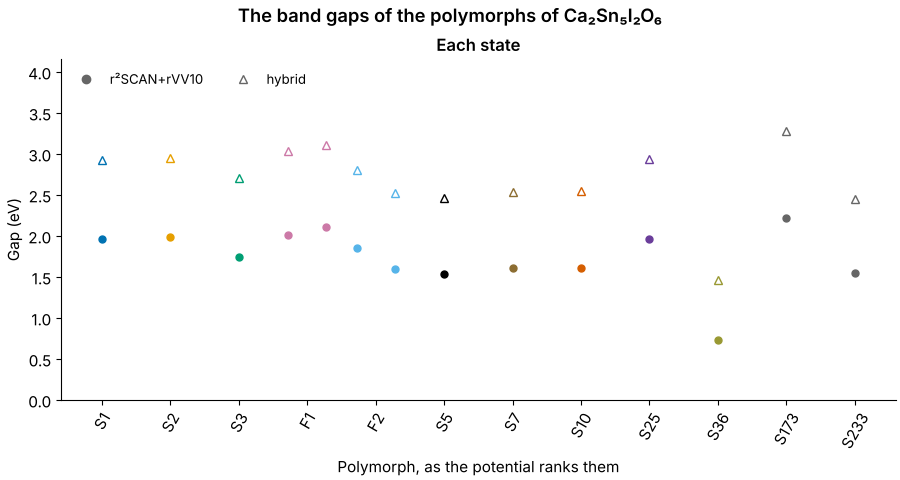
The gaps of each polymorph's states that have DFT, with the hybrid's as triangles; in r²SCAN+rVV10 S1 has 1.96 eV.

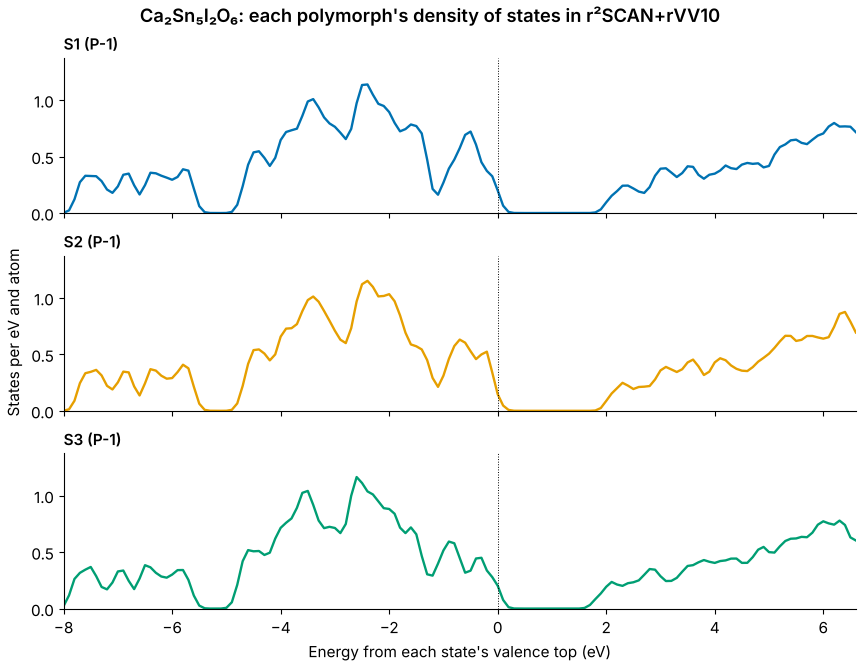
The density of states of S1, S2 and S3, the lowest 3 polymorphs in the potential at 300 K that have DFT. Each state's valence top is put at 0, and each is smeared by 0.1 eV.
